# The orderings of TaTi4NbVPS16Cl4 on framework F4

The nominal charges in TaTi4NbVPS16Cl4 are Ta +5, Ti +4, Nb +5, V +5, P +5, S -2 and Cl -1. This lists ways in which its elements can be arranged on one framework, each relaxed, atoms and cell together. These energies come from a learned interatomic potential, not from DFT, and are for static structures at zero pressure.

Framework F4 was taken from state S4836. In its cell of 56 atoms, P, V, Nb and Ta share sites, which gives 2520 arrangements. With the shared sites taken as alike it has space group P1, and 2 symmetry operations map the cell on itself. Symmetry leaves 1272 distinct ones, and all were relaxed. In 912 the atoms left the framework as they relaxed.

The mean cell, in Å and degrees: a 6.669, b 11.953, c 17.796, α 88.0, β 95.5, γ 89.8
Its other atoms, in fractional coordinates:
Ti 0.457 0.852 0.809
Ti 0.431 0.113 0.757
Ti 0.073 0.173 0.294
Ti 0.072 0.927 0.277
Ti 0.962 0.853 0.807
Ti 0.931 0.112 0.758
Ti 0.575 0.173 0.293
Ti 0.572 0.927 0.276
S 0.752 0.702 0.022
S 0.739 0.215 0.006
S 0.450 0.273 0.834
S 0.724 0.717 0.831
S 0.716 0.997 0.834
S 0.642 0.439 0.538
S 0.160 0.174 0.680
S 0.420 0.888 0.686
S 0.401 0.777 0.603
S 0.346 0.287 0.412
S 0.323 0.320 0.291
S 0.112 0.832 0.431
S 0.323 0.775 0.277
S 0.339 0.040 0.344
S 0.047 0.107 0.183
S 0.799 0.881 0.183
S 0.255 0.702 0.021
S 0.240 0.213 0.008
S 0.948 0.275 0.834
S 0.219 0.718 0.830
S 0.217 0.001 0.836
S 0.143 0.449 0.539
S 0.661 0.171 0.679
S 0.922 0.897 0.682
S 0.898 0.770 0.593
S 0.841 0.298 0.397
S 0.820 0.322 0.280
S 0.610 0.823 0.434
S 0.822 0.775 0.276
S 0.838 0.040 0.344
S 0.545 0.107 0.182
S 0.298 0.880 0.183
Cl 0.983 0.478 0.948
Cl 0.001 0.942 0.006
Cl 0.380 0.049 0.532
Cl 0.605 0.564 0.377
Cl 0.485 0.474 0.945
Cl 0.501 0.944 0.013
Cl 0.878 0.047 0.528
Cl 0.094 0.557 0.369
The shared sites:
1 0.720 0.328 0.918
2 0.134 0.897 0.539
3 0.371 0.462 0.455
4 0.489 0.786 0.961
5 0.220 0.332 0.920
6 0.640 0.889 0.537
7 0.869 0.474 0.452
8 0.986 0.781 0.956

Each line gives the elements on the shared sites in that order, the space group before relaxing if it isn't P1, the number of arrangements that symmetry makes the same as this one, the relaxed volume in Å³/atom, and the energy in meV per atom above the lowest state of TaTi4NbVPS16Cl4 that the search found. These are the 100 lowest of the 1272, in no order.

Nb V P Nb P Ta Ta V, ×2, 25.42, +189.0, left the framework
V Ta P Nb P Ta Nb V, ×2, 23.73, +189.1, left the framework
P P Nb Ta Nb Ta V V, ×2, 24.25, +189.7, left the framework
V Nb P V P Ta Nb Ta, ×2, 23.18, +179.6, left the framework
Nb Nb P Ta P V Ta V, ×2, 24.11, +184.4, left the framework
V P V Nb P Ta Nb Ta, ×2, 23.66, +180.5, left the framework
V V P Nb P Ta Ta Nb, ×2, 24.91, +188.5, left the framework
V Nb P V P Nb Ta Ta, ×2, 23.50, +175.5, left the framework
P Nb V V Ta P Nb Ta, ×2, 23.59, +186.2, left the framework
Ta Nb V V P Ta Nb P, ×2, 24.88, +192.0, left the framework
V P Ta V P Nb Nb Ta, ×2, 23.51, +186.6, left the framework
P Nb Nb Ta Ta P V V, ×2, 23.68, +189.6, left the framework
Nb V P Ta P Ta Nb V, ×2, 24.59, +190.8, left the framework
V P V Ta P Nb Nb Ta, ×2, 23.34, +191.9, left the framework
V Nb P Ta P Ta V Nb, ×2, 23.28, +188.8, left the framework
P Ta Ta V V P Nb Nb, ×2, 24.11, +187.9, left the framework
V Ta Ta Nb P V P Nb, ×2, 24.82, +188.4, left the framework
V V P Ta P Ta Nb Nb, ×2, 24.87, +192.2, left the framework
P V Nb Ta V Ta P Nb, ×2, 24.30, +192.0, left the framework
Nb Ta Ta Nb P V P V, ×2, 24.26, +185.2, left the framework
V Ta P Ta P Nb Nb V, ×2, 23.21, +180.2, left the framework
Nb Nb P Ta P Ta V V, ×2, 23.94, +188.8, left the framework
P V Ta Nb Nb Ta P V, ×2, 24.55, +185.3, left the framework
P Nb Ta Ta Nb V P V, ×2, 25.55, +189.2
P Ta P Nb Nb Ta V V, ×2, 23.98, +188.7, left the framework
P V P Nb Ta Nb Ta V, ×2, 24.08, +188.5, left the framework
Ta Nb V P P Ta Nb V, ×2, 23.97, +184.3, left the framework
P Ta P Ta Nb V Nb V, ×2, 24.09, +187.9, left the framework
V Ta Ta V P P Nb Nb, ×2, 23.89, +187.1, left the framework
Nb V Nb Ta P Ta P V, ×2, 25.27, +192.4, left the framework
V Ta V Ta P Nb P Nb, ×2, 23.26, +188.6, left the framework
P Nb P Ta V Ta V Nb, ×2, 23.24, +188.7, left the framework
V Ta V Nb P Ta P Nb, ×2, 23.19, +186.7, left the framework
V Nb P V P Ta Ta Nb, ×2, 23.41, +176.9, left the framework
V Nb P Nb P Ta V Ta, ×2, 23.60, +189.8, left the framework
P Nb P V V Nb Ta Ta, ×2, 23.53, +175.3, left the framework
V P Ta V P Ta Nb Nb, ×2, 23.99, +189.0, left the framework
V Ta Ta V P Nb P Nb, ×2, 23.83, +182.2, left the framework
V Nb Nb V P Ta P Ta, ×2, 23.84, +183.6, left the framework
P Ta P Ta Nb Nb V V, ×2, 23.95, +189.1, left the framework
V P Ta V P Nb Ta Nb, ×2, 23.47, +187.5, left the framework
Nb V Ta V P Ta P Nb, ×2, 24.65, +186.2, left the framework
Nb Nb P V P Ta Ta V, ×2, 23.86, +190.9, left the framework
Nb Ta V Nb P Ta P V, ×2, 23.96, +188.8, left the framework
V V P Nb P Ta Nb Ta, ×2, 23.54, +187.6, left the framework
P V Ta Ta Nb Nb P V, ×2, 25.51, +189.0
P Nb P V V Ta Nb Ta, ×2, 22.86, +179.6, left the framework
V Ta Nb Nb P Ta P V, ×2, 23.18, +181.7, left the framework
V Ta P Nb P V Ta Nb, ×2, 24.91, +188.4, left the framework
V Nb Ta V P P Nb Ta, ×2, 23.43, +188.1, left the framework
V Ta P Ta P Nb V Nb, ×2, 23.96, +190.6, left the framework
P Nb V Ta V Ta P Nb, ×2, 23.49, +190.7, left the framework
P Ta Nb V V P Nb Ta, ×2, 23.57, +185.8, left the framework
Nb Ta P Nb P V Ta V, ×2, 25.62, +189.2
Nb Ta P Ta P Nb V V, ×2, 23.96, +189.1, left the framework
P Ta V Nb Nb Ta P V, ×2, 23.93, +189.4, left the framework
V Ta Nb V P Ta P Nb, ×2, 24.14, +190.8, left the framework
P Ta Nb V V Nb P Ta, ×2, 22.88, +179.1, left the framework
P Ta V Ta Nb Nb P V, ×2, 23.94, +188.9, left the framework
Nb Ta P Nb P Ta V V, ×2, 23.93, +188.5, left the framework
V Ta P Ta P V Nb Nb, ×2, 24.88, +192.2, left the framework
V Ta P V P Nb Nb Ta, ×2, 24.14, +186.1, left the framework
Nb V Ta Nb P Ta P V, ×2, 24.69, +188.2, left the framework
Nb Ta P Ta P V Nb V, ×2, 23.93, +188.4, left the framework
V Nb V Nb P Ta P Ta, ×2, 23.73, +190.0, left the framework
P Ta P V V Nb Ta Nb, ×2, 23.39, +176.8, left the framework
V Ta P Nb P Ta V Nb, ×2, 23.67, +187.8, left the framework
P V Nb Ta Nb Ta P V, ×2, 25.38, +192.4, left the framework
Nb Nb Ta V P Ta V P, ×2, 25.02, +191.2, left the framework
P Ta V Nb P Ta V Nb, ×1, 25.05, +190.9, left the framework
V Ta Ta Nb P Nb P V, ×2, 24.14, +184.1, left the framework
V Nb Ta V P Nb P Ta, ×2, 23.88, +182.3, left the framework
V V Ta Nb P Ta P Nb, ×2, 24.82, +188.4, left the framework
V Nb P Nb P Ta Ta V, ×2, 24.18, +183.3, left the framework
P V Nb V P Ta Nb Ta, ×2, 24.92, +187.3, left the framework
V Ta Nb Ta P P V Nb, ×2, 23.95, +191.6, left the framework
V Nb Ta V P Ta P Nb, ×2, 23.86, +182.1, left the framework
P V P Ta Nb Ta Nb V, ×2, 25.22, +192.2, left the framework
V Nb Nb Ta P P Ta V, ×2, 23.42, +187.3, left the framework
V P Nb V P Nb Ta Ta, ×2, 23.39, +187.9, left the framework
Nb Ta Nb Ta P V P V, ×2, 24.48, +191.4, left the framework
Nb Ta P V P Nb Ta V, ×2, 23.87, +190.9, left the framework
P V Nb V P Ta Ta Nb, ×2, 23.53, +184.5, left the framework
P V P Ta Nb Nb Ta V, ×2, 24.05, +184.4, left the framework
V P Nb V P Ta Nb Ta, ×2, 23.99, +189.6, left the framework
P Nb P Ta Nb Ta V V, ×2, 24.23, +191.4, left the framework
V Ta Nb V P Nb P Ta, ×2, 22.66, +181.6, left the framework
V Ta Nb Ta P V P Nb, ×2, 24.70, +192.2, left the framework
P Ta V V P Ta Nb Nb, ×2, 24.74, +188.8, left the framework
P Ta P V V Nb Nb Ta, ×2, 22.96, +179.3, left the framework
V Ta P V P Ta Nb Nb, ×2, 23.35, +181.6, left the framework
Nb V P V P Ta Ta Nb, ×2, 24.61, +185.4, left the framework
V Ta Nb V P P Nb Ta, ×2, 23.61, +186.8, left the framework
P Nb P Ta Nb V Ta V, ×2, 24.25, +184.2, left the framework
Nb Ta Ta V P V P Nb, ×2, 25.48, +189.1, left the framework
P Ta V Nb P V Nb Ta, ×2, 25.21, +185.3, left the framework
Nb Nb V Ta P Ta P V, ×2, 23.96, +189.1, left the framework
P Nb V Ta V Nb P Ta, ×2, 23.72, +192.5, left the framework
V Nb V Ta P Ta P Nb, ×2, 23.72, +189.9, left the framework
P Nb Ta V V P Nb Ta, ×2, 23.48, +188.1, left the framework

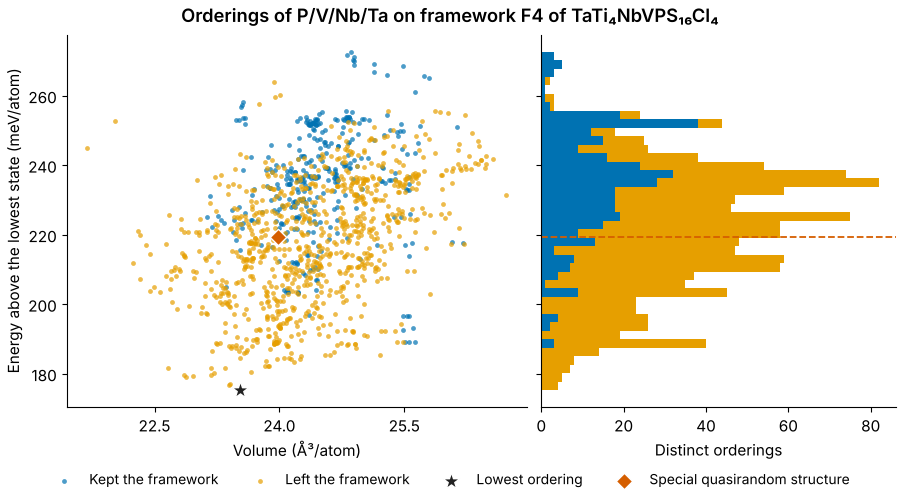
The 1,272 distinct orderings of P/V/Nb/Ta in the 56-atom cell of framework F4 lie from +175.3 to +272.7 meV/atom once relaxed. The special quasirandom structure lies at +219.4. The mean over all arrangements is +222.4. In 912 the atoms left the framework.
